# Inelastic neutron scattering: V3Sn5ClO12, polymorph F1

The nominal charges in V3Sn5ClO12 are V +5, Sn +2, Cl -1 and O -2.

The phonons here are calculated in the learned interatomic potential that was used for the structure search.

A neutron that creates a phonon loses that phonon's energy, so the scattering at each momentum transfer Q maps the spectrum. For one mode of angular frequency ω and eigenvector e, the strength is |Σ b·exp(−Q·U·Q/2)·(Q·e)/√m|²·(n + 1)·ħ/(2ω). Σ runs over the primitive cell's N atoms, b is the natural element's coherent scattering length in pymatgen's table, U the atom's mean square displacement, m its mass and n the mode's occupation. The dynamical matrix is taken at Q with the atoms' positions in its phases, so e already holds the phase factor through which the atoms interfere. S(Q, E) is the sum of the strengths in an energy bin, averaged over the directions of Q, and divided by N and by the bin's width. Modes under 0.1 THz are left out.

Polymorph F1 is an ensemble of orderings. This covers ordering F1-1 (Cm, 63 atoms) and ordering F1-21 (P1, 63 atoms), which stand for 93% and 7% of its weight at 300 K, each for itself and for any uncalculated orderings that are assigned to it.

## Ordering F1-1

The phonons are the learned potential's, from a supercell of 3087 atoms. In each of 40 shells of Q, 0.25 1/Å thick, 100 vectors were drawn at random. The table gives S(Q, E) in thousandths of fm² per meV and atom, averaged over ranges of Q in 1/Å. Empty rows are skipped. Below the optical modes the scattering comes from few of the vectors, and is the least sure. Warming fills the low modes, but its thermal factor also weakens every one-phonon line, so the warm spectrum can lie under the cold one at high energies.

| Energy (meV) | 20 K, Q 0 to 2 | 20 K, Q 2 to 4 | 20 K, Q 4 to 6 | 20 K, Q 6 to 8 | 20 K, Q 8 to 10 | 300 K, Q 2 to 10 |
| --- | --- | --- | --- | --- | --- | --- |
| 0.0 to 2.5 | 0.0 | 1.4 | 5.2 | 5.9 | 13.5 | 50.4 |
| 2.5 to 5.0 | 0.1 | 4.2 | 7.2 | 17.4 | 28.3 | 74.5 |
| 5.0 to 7.5 | 0.4 | 7.6 | 19.2 | 38.1 | 53.3 | 101.9 |
| 7.5 to 10.0 | 1.4 | 16.0 | 39.8 | 79.4 | 119.5 | 160.2 |
| 10.0 to 12.5 | 1.3 | 17.1 | 40.4 | 84.7 | 126.2 | 138.0 |
| 12.5 to 15.0 | 2.3 | 23.1 | 58.2 | 114.7 | 165.6 | 150.1 |
| 15.0 to 17.5 | 1.7 | 17.2 | 39.7 | 77.9 | 112.1 | 97.0 |
| 17.5 to 20.0 | 1.0 | 10.6 | 24.1 | 53.6 | 76.5 | 62.4 |
| 20.0 to 22.5 | 0.9 | 10.5 | 24.5 | 49.5 | 68.9 | 54.5 |
| 22.5 to 25.0 | 0.7 | 8.7 | 21.2 | 40.7 | 59.7 | 43.4 |
| 25.0 to 27.5 | 0.9 | 10.6 | 26.7 | 52.0 | 73.5 | 50.9 |
| 27.5 to 30.0 | 1.1 | 11.1 | 28.4 | 50.9 | 78.2 | 48.2 |
| 30.0 to 32.5 | 1.2 | 9.9 | 24.5 | 43.7 | 63.6 | 38.8 |
| 32.5 to 35.0 | 0.7 | 6.8 | 17.1 | 30.5 | 47.4 | 28.0 |
| 35.0 to 37.5 | 1.1 | 10.9 | 29.8 | 53.2 | 79.9 | 46.1 |
| 37.5 to 40.0 | 0.7 | 7.4 | 18.9 | 33.8 | 53.2 | 29.8 |
| 40.0 to 42.5 | 0.7 | 6.0 | 16.0 | 29.2 | 43.2 | 24.4 |
| 42.5 to 45.0 | 0.7 | 6.8 | 18.0 | 32.0 | 48.1 | 26.5 |
| 45.0 to 47.5 | 0.8 | 6.3 | 16.7 | 31.5 | 46.2 | 25.1 |
| 47.5 to 50.0 | 1.0 | 8.5 | 22.7 | 38.8 | 60.9 | 32.2 |
| 50.0 to 52.5 | 0.9 | 8.5 | 21.0 | 36.2 | 56.4 | 29.7 |
| 52.5 to 55.0 | 0.7 | 7.2 | 18.5 | 32.4 | 50.2 | 26.3 |
| 55.0 to 57.5 | 1.0 | 9.3 | 25.2 | 44.1 | 67.9 | 35.2 |
| 57.5 to 60.0 | 1.2 | 9.1 | 23.5 | 42.1 | 64.3 | 32.9 |
| 60.0 to 62.5 | 1.1 | 7.4 | 18.8 | 33.5 | 50.6 | 25.9 |
| 62.5 to 65.0 | 0.9 | 5.5 | 15.5 | 25.9 | 39.0 | 20.0 |
| 65.0 to 67.5 | 1.5 | 7.9 | 21.5 | 36.1 | 56.9 | 28.1 |
| 67.5 to 70.1 | 1.4 | 6.5 | 17.7 | 30.3 | 46.7 | 23.1 |
| 70.1 to 72.6 | 1.3 | 6.2 | 17.4 | 30.0 | 45.8 | 22.5 |
| 72.6 to 75.1 | 1.1 | 4.8 | 13.4 | 24.9 | 36.5 | 17.9 |
| 75.1 to 77.6 | 0.4 | 2.1 | 5.5 | 9.8 | 15.5 | 7.4 |
| 77.6 to 80.1 | 0.7 | 3.4 | 8.7 | 15.4 | 24.4 | 11.6 |
| 80.1 to 82.6 | 0.5 | 2.0 | 5.4 | 10.0 | 14.9 | 7.2 |
| 82.6 to 85.1 | 0.8 | 3.2 | 8.4 | 15.3 | 23.9 | 11.3 |
| 85.1 to 87.6 | 0.9 | 3.1 | 7.8 | 16.1 | 22.7 | 11.0 |
| 87.6 to 90.1 | 0.4 | 1.2 | 3.3 | 6.4 | 9.9 | 4.6 |
| 90.1 to 92.6 | 0.4 | 1.4 | 3.7 | 7.8 | 11.1 | 5.3 |
| 92.6 to 95.1 | 0.2 | 0.6 | 1.7 | 3.0 | 4.6 | 2.2 |
| 95.1 to 97.6 | 0.2 | 0.7 | 1.9 | 3.7 | 5.5 | 2.6 |

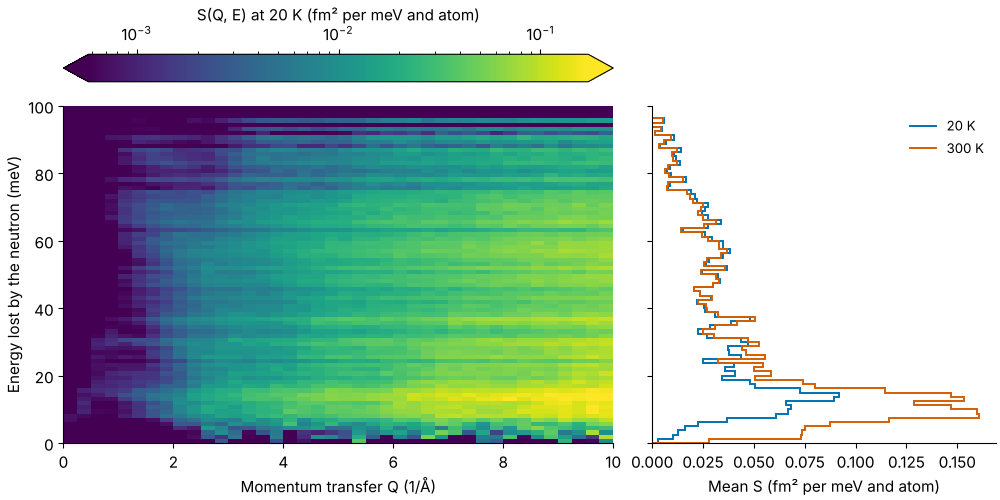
The coherent one-phonon scattering by a powder of ordering F1-1 at 20 K (left, on a logarithmic scale), and its mean over Q from 2 to 10 1/Å at two temperatures (right). The speckle comes from sampling 100 vectors in each shell of Q.

These are the peaks of the mean spectrum at 20 K. A peak is a bin, 1.25 meV wide, that stands over three combined standard errors above the dip between it and any higher one. The search starts after the first bin that lies wholly above 0.1 THz, and at most the ten highest are listed.

| Energy (meV) | THz | S (fm² per meV and atom) | Standard error of S over ten batches of directions |
| --- | --- | --- | --- |
| 14.4 | 3.48 | 0.0916 | ±0.0010 |
| 20.6 | 4.99 | 0.0409 | ±0.0006 |
| 23.1 | 5.60 | 0.0403 | ±0.0008 |
| 25.6 | 6.20 | 0.0436 | ±0.0005 |
| 29.4 | 7.11 | 0.0470 | ±0.0008 |
| 36.9 | 8.92 | 0.0482 | ±0.0012 |
| 48.2 | 11.65 | 0.0332 | ±0.0003 |
| 51.9 | 12.55 | 0.0367 | ±0.0003 |
| 56.9 | 13.76 | 0.0384 | ±0.0004 |
| 65.7 | 15.88 | 0.0339 | ±0.0005 |

## Ordering F1-21

The phonons are the learned potential's, from a supercell of 3087 atoms. In each of 40 shells of Q, 0.25 1/Å thick, 100 vectors were drawn at random. The table gives S(Q, E) in thousandths of fm² per meV and atom, averaged over ranges of Q in 1/Å. Empty rows are skipped. Below the optical modes the scattering comes from few of the vectors, and is the least sure. Warming fills the low modes, but its thermal factor also weakens every one-phonon line, so the warm spectrum can lie under the cold one at high energies.

| Energy (meV) | 20 K, Q 0 to 2 | 20 K, Q 2 to 4 | 20 K, Q 4 to 6 | 20 K, Q 6 to 8 | 20 K, Q 8 to 10 | 300 K, Q 2 to 10 |
| --- | --- | --- | --- | --- | --- | --- |
| 0.0 to 2.5 | 0.0 | 1.3 | 1.5 | 5.2 | 15.5 | 42.2 |
| 2.5 to 4.9 | 0.1 | 3.9 | 8.3 | 17.5 | 28.0 | 73.5 |
| 4.9 to 7.4 | 0.5 | 8.5 | 19.3 | 39.6 | 55.7 | 106.1 |
| 7.4 to 9.9 | 1.6 | 17.0 | 44.0 | 85.3 | 128.9 | 172.7 |
| 9.9 to 12.3 | 1.3 | 17.5 | 41.6 | 85.0 | 126.8 | 137.7 |
| 12.3 to 14.8 | 2.3 | 22.7 | 56.8 | 113.4 | 162.8 | 148.6 |
| 14.8 to 17.3 | 1.8 | 18.3 | 44.0 | 85.0 | 122.7 | 106.5 |
| 17.3 to 19.7 | 1.1 | 10.4 | 23.7 | 52.4 | 74.5 | 61.0 |
| 19.7 to 22.2 | 0.9 | 10.6 | 26.0 | 51.9 | 71.6 | 57.1 |
| 22.2 to 24.7 | 0.8 | 10.1 | 23.9 | 46.8 | 68.6 | 49.7 |
| 24.7 to 27.1 | 0.9 | 10.0 | 24.8 | 47.4 | 68.1 | 47.0 |
| 27.1 to 29.6 | 1.0 | 9.5 | 23.8 | 43.0 | 65.8 | 40.9 |
| 29.6 to 32.1 | 1.2 | 10.5 | 26.3 | 44.8 | 67.6 | 41.0 |
| 32.1 to 34.5 | 1.0 | 9.4 | 24.5 | 46.4 | 66.3 | 39.9 |
| 34.5 to 37.0 | 1.2 | 10.8 | 29.6 | 52.1 | 77.9 | 45.1 |
| 37.0 to 39.5 | 0.7 | 7.3 | 18.6 | 31.9 | 49.8 | 28.5 |
| 39.5 to 41.9 | 0.8 | 6.6 | 17.6 | 33.3 | 49.4 | 27.4 |
| 41.9 to 44.4 | 0.8 | 7.9 | 20.9 | 36.8 | 57.6 | 31.1 |
| 44.4 to 46.9 | 0.9 | 7.0 | 18.4 | 34.1 | 49.3 | 27.1 |
| 46.9 to 49.3 | 0.7 | 6.4 | 17.1 | 28.4 | 44.3 | 23.7 |
| 49.3 to 51.8 | 0.9 | 8.7 | 22.2 | 39.0 | 60.2 | 31.7 |
| 51.8 to 54.3 | 0.7 | 6.4 | 16.6 | 29.5 | 43.5 | 23.3 |
| 54.3 to 56.7 | 1.0 | 9.6 | 24.6 | 42.7 | 67.2 | 34.5 |
| 56.7 to 59.2 | 1.0 | 7.6 | 20.0 | 36.0 | 54.7 | 28.0 |
| 59.2 to 61.7 | 1.2 | 7.5 | 19.1 | 33.5 | 51.2 | 26.1 |
| 61.7 to 64.1 | 1.1 | 6.3 | 17.0 | 29.2 | 44.6 | 22.6 |
| 64.1 to 66.6 | 1.3 | 7.1 | 19.2 | 33.5 | 52.2 | 25.7 |
| 66.6 to 69.1 | 1.2 | 6.1 | 16.4 | 27.7 | 43.4 | 21.4 |
| 69.1 to 71.5 | 1.5 | 6.9 | 19.0 | 33.7 | 49.8 | 24.7 |
| 71.5 to 74.0 | 1.1 | 5.2 | 14.7 | 25.3 | 39.5 | 19.0 |
| 74.0 to 76.5 | 0.9 | 4.3 | 11.1 | 20.0 | 31.3 | 14.9 |
| 76.5 to 78.9 | 0.5 | 2.4 | 6.5 | 11.4 | 18.4 | 8.6 |
| 78.9 to 81.4 | 0.6 | 2.9 | 7.9 | 14.5 | 22.1 | 10.5 |
| 81.4 to 83.9 | 0.6 | 2.5 | 6.7 | 12.7 | 18.8 | 9.0 |
| 83.9 to 86.3 | 0.8 | 2.9 | 7.1 | 13.5 | 20.7 | 9.8 |
| 86.3 to 88.8 | 0.6 | 2.4 | 5.9 | 11.5 | 17.0 | 8.1 |
| 88.8 to 91.3 | 0.3 | 0.9 | 2.7 | 5.5 | 7.9 | 3.7 |
| 91.3 to 93.7 | 0.6 | 1.9 | 4.8 | 10.5 | 14.3 | 6.9 |
| 93.7 to 96.2 | 0.2 | 0.6 | 1.8 | 2.8 | 4.5 | 2.1 |

These are the peaks of the mean spectrum at 20 K. A peak is a bin, 1.23 meV wide, that stands over three combined standard errors above the dip between it and any higher one. The search starts after the first bin that lies wholly above 0.1 THz, and at most the ten highest are listed.

| Energy (meV) | THz | S (fm² per meV and atom) | Standard error of S over ten batches of directions |
| --- | --- | --- | --- |
| 9.2 | 2.24 | 0.0777 | ±0.0013 |
| 14.2 | 3.43 | 0.0911 | ±0.0010 |
| 20.3 | 4.92 | 0.0430 | ±0.0008 |
| 25.3 | 6.11 | 0.0426 | ±0.0007 |
| 29.0 | 7.01 | 0.0426 | ±0.0008 |
| 32.7 | 7.90 | 0.0397 | ±0.0008 |
| 35.1 | 8.50 | 0.0459 | ±0.0008 |
| 42.5 | 10.29 | 0.0313 | ±0.0003 |
| 51.2 | 12.37 | 0.0338 | ±0.0003 |
| 56.1 | 13.57 | 0.0384 | ±0.0004 |

## Limits

The bars cover the sampling alone. Incoherent scattering, absorption, scattering by several phonons and the modes' widths are left out, as is which Q and E an instrument can reach. As relaxed in the potential, ordering F1-1 has only the symmetry P1 within the tolerance used, so tensors' entries that DFT's Cm forbids, and small differences between its equal sites, shouldn't be trusted. No separate long-range electric term is added to the phonons, so the splitting of longitudinal from transverse optical modes is missing at Γ and rough near it. The potential has no spins, and magnetic scattering is left out.
